# The electronic properties of each polymorph of Mg5Zn4O2F14

The nominal charges in Mg5Zn4O2F14 are Mg +2, Zn +2, O -2 and F -1. A search with a learned interatomic potential found its low states, of which a few were chosen to stand for the rest. The states were relaxed in DFT (VASP 6.6.1, r²SCAN+rVV10, PAW, a cutoff of 600 eV, no spin-orbit coupling and no U), keeping their symmetry. They were picked by the potential's energies, as the lowest states of the close polymorphs and of some unlike ones, with samples of the orderings, so some low states are left out. The relaxations used a coarser k-mesh than the final energies and bands. A structure is given by its space group, its conventional cell in Å and degrees, and one atom of each site, with its Wyckoff position and fractional coordinates. Wave vectors and meshes refer to the primitive cell that was calculated, which isn't always the one printed. An atom's neighbours are those within 1.2 times the distance of its nearest, with each distance scaled by the two atoms' covalent radii, and any within the sum of those radii.

The states, with their space group (at a looser tolerance than in the listed structures), their energy in meV per atom above the lowest in DFT and in the learned potential, their volume in Å³/atom, and their r²SCAN+rVV10 gap in eV:
F1-1 (one ordering of polymorph F1), Cm: 0.0, 0.0, 11.14, 2.54 (6.78 in the hybrid)
F2-1 (one ordering of polymorph F2), Cm: +2.9, +2.4, 11.16, 2.53 (6.77 in the hybrid)
F3-1 (one ordering of polymorph F3), P1: +3.5, +5.7, 11.03, 2.44 (6.66 in the hybrid)
F1-21 (an ordering of polymorph F1), P1: +5.0, +4.8, 11.15, 2.62 (6.85 in the hybrid)
F2-21 (an ordering of polymorph F2), P1: +6.9, +6.6, 11.17, 2.61 (6.84 in the hybrid)
F3-11 (an ordering of polymorph F3), P1: +7.4, +9.6, 11.03, 2.51 (6.72 in the hybrid)
S87 (an ordered state), Cm: +7.6, +7.9, 11.16, 2.46 (6.67 in the hybrid)
S100 (an ordered state), P1: +7.8, +8.2, 11.06, 2.57 (6.81 in the hybrid)
F1-133 (an ordering of polymorph F1), P1: +8.8, +8.9, 11.17, 2.71 (6.92 in the hybrid)
F3-34 (an ordering of polymorph F3), P1: +8.9, +11.1, 11.04, 2.52 (6.73 in the hybrid)
F2-140 (an ordering of polymorph F2), Cm: +11.3, +10.8, 11.17, 2.66 (6.88 in the hybrid)
F3-148 (an ordering of polymorph F3), P1: +11.9, +14.7, 11.05, 2.59 (6.80 in the hybrid)
S275 (an ordered state), Pm: +12.5, +11.6, 11.21, 2.39 (6.50 in the hybrid)
F1-235 (an ordering of polymorph F1), P1: +13.1, +13.2, 11.17, 2.75 (6.95 in the hybrid)
F2-217 (an ordering of polymorph F2), P1: +14.3, +14.7, 11.17, 2.76 (6.96 in the hybrid)
S674 (an ordered state), Cm: +35.4, +31.5, 11.61, 2.53 (6.77 in the hybrid)
F1-SQS (a special quasirandom structure of polymorph F1), P1: +58.1, +57.3, 11.24, 3.64 (7.82 in the hybrid)
The hybrid's share of exact exchange is 1/ε∞. For S87, S674, F1-21, F1-133, F1-235, F2-1, F2-21, F2-140, F2-217, F3-1, F3-34, F3-148, F3-11, S275 and S100 it was taken from another low structure's ε∞. Any other ordering takes its framework's.

The polymorphs in DFT, with the static energy of the lowest state calculated for each, in meV per atom above the lowest of all and then against the competing mixture:
F1: 0.0, +26.3
F2: +2.9, +29.3
F3: +3.5, +29.8
S87: +7.6, +33.9
S100: +7.8, +34.1
S275: +12.5, +38.9
S674: +35.4, +61.7
In static DFT Mg5Zn4O2F14 lies 26.3 meV/atom above MgF2, ZnF2 and ZnO, which are DFT's lowest mixture of the solids that the potential put in a mixture at any temperature. With the potential's free energies shifted by DFT, the lowest polymorph with DFT and its free energy above the products in meV per atom are F1 at +25.9 at 100 K, F1 at +25.7 at 300 K, F1 at +25.3 at 450 K, F1 at +24.5 at 600 K and F1 at +21.9 at 900 K. On that basis, at 100, 300, 450, 600 and 900 K Mg5Zn4O2F14 is unstable, and would split into MgF2, ZnF2 and ZnO.

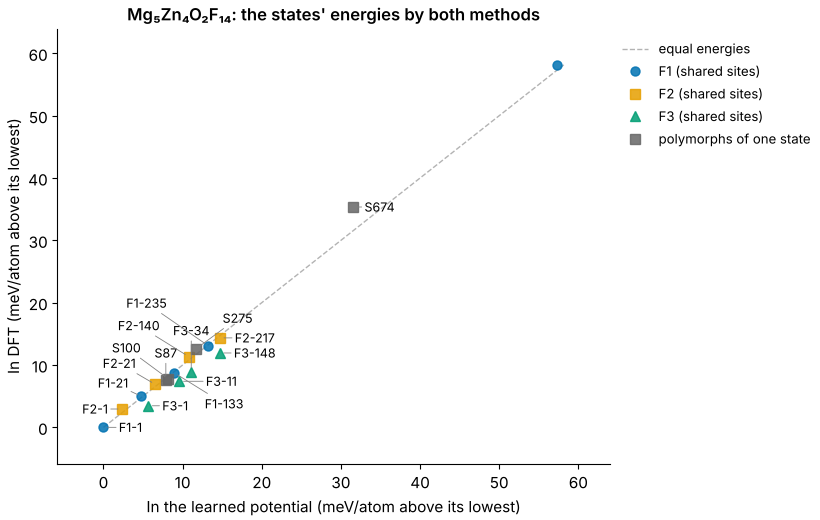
The static energies of the 17 states relaxed in r²SCAN+rVV10 against the learned potential's, by polymorph. Both put F1-1 lowest. After a common shift the two differ by 1.5 meV/atom, as a root mean square.

## Each polymorph's properties

Each polymorph has its own properties, averaged over its own orderings and no others. An ordering's share is the potential's, for all the orderings that it stands for, times the Boltzmann factor of what DFT changes in the energy of its cell. Where one ordering's DFT energy is rough, its polymorph keeps the potential's shares, and DFT moves no weight. An error of 1 meV per atom in a large cell is several kT, so DFT's shares can fall on one ordering by chance, and the average under the potential's own shares follows in brackets. The spread is that over the orderings. The polymorphs' properties are for static structures, with no thermal expansion and no shift of the gap by vibrations.

Polymorph F1 at 100 K: F1-1 100%. That is 1.0 effective orderings, and the weights are the potential's.
volume: 11.14 Å³/atom
r²SCAN+rVV10 gap: 2.542 eV
r²SCAN+rVV10 direct gap: 2.544 eV
gap in the hybrid: 6.783 eV
mean inverse hole mass: 0.86 per electron mass
mean inverse electron mass: 1.66 per electron mass
framework's ε∞: 2.34

Polymorph F1 at 200 K: F1-1 100%. That is 1.0 effective orderings, and DFT moved under 0.05% of the weight.
volume: 11.14 Å³/atom, spread 0.00 (11.14)
r²SCAN+rVV10 gap: 2.542 eV, spread 0.001 (2.542)
r²SCAN+rVV10 direct gap: 2.544 eV, spread 0.001 (2.544)
gap in the hybrid: 6.783 eV, spread 0.001 (6.783)
mean inverse hole mass: 0.86 per electron mass, spread 0.00 (0.86)
mean inverse electron mass: 1.66 per electron mass, spread 0.00 (1.66)
framework's ε∞: 2.34

Polymorph F1 at 450 K: F1-1 86%, F1-21 13%. That is 1.3 effective orderings, and DFT moved 2.9% of the weight.
volume: 11.14 Å³/atom, spread 0.00 (11.14)
r²SCAN+rVV10 gap: 2.554 eV, spread 0.029 (2.556)
r²SCAN+rVV10 direct gap: 2.555 eV, spread 0.028 (2.557)
gap in the hybrid: 6.792 eV, spread 0.025 (6.794)
mean inverse hole mass: 0.86 per electron mass, spread 0.00 (0.86)
mean inverse electron mass: 1.65 per electron mass, spread 0.02 (1.65)
framework's ε∞: 2.34, over 86% of the weight

Polymorph F1 at 600 K: F1-1 59%, F1-21 36%, F1-133 4.8%. That is 2.1 effective orderings, and DFT moved 4.3% of the weight.
volume: 11.15 Å³/atom, spread 0.01 (11.15)
r²SCAN+rVV10 gap: 2.579 eV, spread 0.048 (2.581)
r²SCAN+rVV10 direct gap: 2.580 eV, spread 0.047 (2.582)
gap in the hybrid: 6.814 eV, spread 0.041 (6.816)
mean inverse hole mass: 0.86 per electron mass, spread 0.01 (0.86)
mean inverse electron mass: 1.63 per electron mass, spread 0.03 (1.63)
framework's ε∞: 2.34, over 59% of the weight

Polymorph F1 at 750 K: F1-21 49%, F1-1 36%, F1-133 14%. That is 2.6 effective orderings, and DFT moved 4.3% of the weight.
volume: 11.15 Å³/atom, spread 0.01 (11.15)
r²SCAN+rVV10 gap: 2.607 eV, spread 0.057 (2.606)
r²SCAN+rVV10 direct gap: 2.607 eV, spread 0.056 (2.607)
gap in the hybrid: 6.838 eV, spread 0.048 (6.838)
mean inverse hole mass: 0.86 per electron mass, spread 0.01 (0.86)
mean inverse electron mass: 1.62 per electron mass, spread 0.03 (1.62)
framework's ε∞: 2.34, over 36% of the weight

Polymorph F1 at 900 K: F1-21 51%, F1-133 25%, F1-1 21%, F1-235 2.3%. That is 2.7 effective orderings, and DFT moved 4.2% of the weight.
volume: 11.15 Å³/atom, spread 0.01 (11.15)
r²SCAN+rVV10 gap: 2.630 eV, spread 0.060 (2.627)
r²SCAN+rVV10 direct gap: 2.630 eV, spread 0.059 (2.628)
gap in the hybrid: 6.857 eV, spread 0.050 (6.855)
mean inverse hole mass: 0.85 per electron mass, spread 0.01 (0.85)
mean inverse electron mass: 1.61 per electron mass, spread 0.03 (1.61)
framework's ε∞: 2.34, over 21% of the weight

Polymorph F1 at 1050 K: F1-21 48%, F1-133 34%, F1-1 13%, F1-235 4.8%. That is 2.7 effective orderings, and DFT moved 3.9% of the weight.
volume: 11.16 Å³/atom, spread 0.01 (11.16)
r²SCAN+rVV10 gap: 2.647 eV, spread 0.060 (2.644)
r²SCAN+rVV10 direct gap: 2.647 eV, spread 0.060 (2.644)
gap in the hybrid: 6.872 eV, spread 0.050 (6.869)
mean inverse hole mass: 0.85 per electron mass, spread 0.01 (0.85)
mean inverse electron mass: 1.60 per electron mass, spread 0.03 (1.60)
framework's ε∞: 2.34, over 13% of the weight

Polymorph F1 at 1200 K: F1-21 43%, F1-133 40%, F1-1 8.9%, F1-235 7.9%. That is 2.8 effective orderings, and DFT moved 3.5% of the weight.
volume: 11.16 Å³/atom, spread 0.01 (11.16)
r²SCAN+rVV10 gap: 2.660 eV, spread 0.059 (2.657)
r²SCAN+rVV10 direct gap: 2.660 eV, spread 0.059 (2.657)
gap in the hybrid: 6.883 eV, spread 0.049 (6.880)
mean inverse hole mass: 0.85 per electron mass, spread 0.01 (0.85)
mean inverse electron mass: 1.59 per electron mass, spread 0.03 (1.59)
framework's ε∞: 2.34, over 8.9% of the weight

Polymorph F1 at 1500 K: F1-133 47%, F1-21 34%, F1-235 15%, F1-1 4.6%. That is 2.8 effective orderings, and DFT moved 2.7% of the weight.
volume: 11.16 Å³/atom, spread 0.01 (11.16)
r²SCAN+rVV10 gap: 2.679 eV, spread 0.056 (2.676)
r²SCAN+rVV10 direct gap: 2.679 eV, spread 0.056 (2.676)
gap in the hybrid: 6.897 eV, spread 0.046 (6.895)
mean inverse hole mass: 0.85 per electron mass, spread 0.01 (0.85)
mean inverse electron mass: 1.58 per electron mass, spread 0.02 (1.59)
framework's ε∞: 2.34, over 4.6% of the weight

Polymorph F1 at 1800 K: F1-133 48%, F1-21 27%, F1-235 22%, F1-1 2.8%. That is 2.8 effective orderings, and DFT moved 2.0% of the weight.
volume: 11.16 Å³/atom, spread 0.01 (11.16)
r²SCAN+rVV10 gap: 2.690 eV, spread 0.053 (2.689)
r²SCAN+rVV10 direct gap: 2.690 eV, spread 0.053 (2.689)
gap in the hybrid: 6.907 eV, spread 0.043 (6.906)
mean inverse hole mass: 0.85 per electron mass, spread 0.01 (0.85)
mean inverse electron mass: 1.58 per electron mass, spread 0.02 (1.58)
framework's ε∞: 2.34, over 2.8% of the weight

Polymorph F2 at 100 K: F2-1 100%. That is 1.0 effective orderings, and the weights are the potential's.
volume: 11.16 Å³/atom
r²SCAN+rVV10 gap: 2.532 eV
r²SCAN+rVV10 direct gap: 2.537 eV
gap in the hybrid: 6.773 eV
mean inverse hole mass: 0.86 per electron mass
mean inverse electron mass: 1.67 per electron mass

Polymorph F2 at 200 K: F2-1 100%. That is 1.0 effective orderings, and DFT moved 0.1% of the weight.
volume: 11.16 Å³/atom, spread 0.00 (11.16)
r²SCAN+rVV10 gap: 2.532 eV, spread 0.003 (2.532)
r²SCAN+rVV10 direct gap: 2.537 eV, spread 0.003 (2.537)
gap in the hybrid: 6.773 eV, spread 0.002 (6.773)
mean inverse hole mass: 0.86 per electron mass, spread 0.00 (0.86)
mean inverse electron mass: 1.67 per electron mass, spread 0.00 (1.67)

Polymorph F2 at 450 K: F2-1 72%, F2-21 27%. That is 1.7 effective orderings, and DFT moved 6.4% of the weight.
volume: 11.17 Å³/atom, spread 0.00 (11.16)
r²SCAN+rVV10 gap: 2.555 eV, spread 0.037 (2.550)
r²SCAN+rVV10 direct gap: 2.558 eV, spread 0.035 (2.554)
gap in the hybrid: 6.792 eV, spread 0.032 (6.788)
mean inverse hole mass: 0.86 per electron mass, spread 0.01 (0.86)
mean inverse electron mass: 1.65 per electron mass, spread 0.02 (1.66)

Polymorph F2 at 600 K: F2-21 51%, F2-1 43%, F2-140 5.2%. That is 2.2 effective orderings, and DFT moved 6.7% of the weight.
volume: 11.17 Å³/atom, spread 0.00 (11.17)
r²SCAN+rVV10 gap: 2.582 eV, spread 0.045 (2.577)
r²SCAN+rVV10 direct gap: 2.584 eV, spread 0.043 (2.579)
gap in the hybrid: 6.815 eV, spread 0.038 (6.811)
mean inverse hole mass: 0.86 per electron mass, spread 0.01 (0.86)
mean inverse electron mass: 1.64 per electron mass, spread 0.03 (1.64)

Polymorph F2 at 750 K: F2-21 60%, F2-1 25%, F2-140 14%, F2-217 1.9%. That is 2.3 effective orderings, and DFT moved 5.3% of the weight.
volume: 11.17 Å³/atom, spread 0.00 (11.17)
r²SCAN+rVV10 gap: 2.603 eV, spread 0.048 (2.600)
r²SCAN+rVV10 direct gap: 2.604 eV, spread 0.046 (2.601)
gap in the hybrid: 6.833 eV, spread 0.040 (6.830)
mean inverse hole mass: 0.85 per electron mass, spread 0.01 (0.85)
mean inverse electron mass: 1.62 per electron mass, spread 0.03 (1.63)

Polymorph F2 at 900 K: F2-21 57%, F2-140 23%, F2-1 15%, F2-217 4.9%. That is 2.5 effective orderings, and DFT moved 4.7% of the weight.
volume: 11.17 Å³/atom, spread 0.00 (11.17)
r²SCAN+rVV10 gap: 2.620 eV, spread 0.051 (2.617)
r²SCAN+rVV10 direct gap: 2.621 eV, spread 0.050 (2.618)
gap in the hybrid: 6.846 eV, spread 0.042 (6.844)
mean inverse hole mass: 0.85 per electron mass, spread 0.01 (0.85)
mean inverse electron mass: 1.61 per electron mass, spread 0.03 (1.62)

Polymorph F2 at 1050 K: F2-21 51%, F2-140 31%, F2-1 9.5%, F2-217 9.0%. That is 2.7 effective orderings, and DFT moved 4.6% of the weight.
volume: 11.17 Å³/atom, spread 0.00 (11.17)
r²SCAN+rVV10 gap: 2.635 eV, spread 0.054 (2.631)
r²SCAN+rVV10 direct gap: 2.635 eV, spread 0.053 (2.631)
gap in the hybrid: 6.858 eV, spread 0.044 (6.855)
mean inverse hole mass: 0.85 per electron mass, spread 0.01 (0.85)
mean inverse electron mass: 1.61 per electron mass, spread 0.03 (1.61)

Polymorph F2 at 1200 K: F2-21 44%, F2-140 36%, F2-217 14%, F2-1 6.4%. That is 2.9 effective orderings, and DFT moved 4.7% of the weight.
volume: 11.17 Å³/atom, spread 0.00 (11.17)
r²SCAN+rVV10 gap: 2.646 eV, spread 0.056 (2.642)
r²SCAN+rVV10 direct gap: 2.647 eV, spread 0.056 (2.642)
gap in the hybrid: 6.867 eV, spread 0.046 (6.864)
mean inverse hole mass: 0.85 per electron mass, spread 0.01 (0.85)
mean inverse electron mass: 1.60 per electron mass, spread 0.03 (1.60)

Polymorph F2 at 1500 K: F2-140 41%, F2-21 33%, F2-217 22%, F2-1 3.4%. That is 3.0 effective orderings, and DFT moved 5.0% of the weight.
volume: 11.17 Å³/atom, spread 0.00 (11.17)
r²SCAN+rVV10 gap: 2.664 eV, spread 0.059 (2.659)
r²SCAN+rVV10 direct gap: 2.664 eV, spread 0.059 (2.659)
gap in the hybrid: 6.882 eV, spread 0.049 (6.877)
mean inverse hole mass: 0.85 per electron mass, spread 0.01 (0.85)
mean inverse electron mass: 1.59 per electron mass, spread 0.03 (1.59)

Polymorph F2 at 1800 K: F2-140 42%, F2-217 30%, F2-21 26%, F2-1 2.1%. That is 3.0 effective orderings, and DFT moved 5.2% of the weight.
volume: 11.17 Å³/atom, spread 0.00 (11.17)
r²SCAN+rVV10 gap: 2.677 eV, spread 0.060 (2.671)
r²SCAN+rVV10 direct gap: 2.677 eV, spread 0.060 (2.671)
gap in the hybrid: 6.892 eV, spread 0.050 (6.887)
mean inverse hole mass: 0.85 per electron mass, spread 0.01 (0.85)
mean inverse electron mass: 1.58 per electron mass, spread 0.03 (1.59)

Polymorph F3 at 100 K: F3-1 100%. That is 1.0 effective orderings, and the weights are the potential's.
volume: 11.03 Å³/atom
r²SCAN+rVV10 gap: 2.436 eV
r²SCAN+rVV10 direct gap: 2.436 eV
gap in the hybrid: 6.662 eV
mean inverse hole mass: 0.84 per electron mass
mean inverse electron mass: 1.64 per electron mass

Polymorph F3 at 200 K: F3-1 100%. That is 1.0 effective orderings, and the weights are the potential's.
volume: 11.03 Å³/atom, spread 0.00 (11.03)
r²SCAN+rVV10 gap: 2.436 eV, spread 0.002 (2.436)
r²SCAN+rVV10 direct gap: 2.436 eV, spread 0.002 (2.436)
gap in the hybrid: 6.662 eV, spread 0.001 (6.662)
mean inverse hole mass: 0.84 per electron mass, spread 0.00 (0.84)
mean inverse electron mass: 1.64 per electron mass, spread 0.00 (1.64)

Polymorph F3 at 450 K: F3-1 83%, F3-11 16%. That is 1.4 effective orderings, and DFT moved 0.5% of the weight.
volume: 11.03 Å³/atom, spread 0.00 (11.03)
r²SCAN+rVV10 gap: 2.450 eV, spread 0.031 (2.449)
r²SCAN+rVV10 direct gap: 2.450 eV, spread 0.031 (2.449)
gap in the hybrid: 6.673 eV, spread 0.025 (6.673)
mean inverse hole mass: 0.84 per electron mass, spread 0.00 (0.84)
mean inverse electron mass: 1.63 per electron mass, spread 0.02 (1.63)

Polymorph F3 at 600 K: F3-1 56%, F3-11 36%, F3-148 5.8%, F3-34 2.2%. That is 2.2 effective orderings, and DFT moved 2.4% of the weight.
volume: 11.03 Å³/atom, spread 0.01 (11.03)
r²SCAN+rVV10 gap: 2.475 eV, spread 0.047 (2.472)
r²SCAN+rVV10 direct gap: 2.475 eV, spread 0.047 (2.472)
gap in the hybrid: 6.694 eV, spread 0.039 (6.692)
mean inverse hole mass: 0.84 per electron mass, spread 0.01 (0.84)
mean inverse electron mass: 1.62 per electron mass, spread 0.03 (1.62)

Polymorph F3 at 750 K: F3-11 46%, F3-1 33%, F3-148 16%, F3-34 3.9%. That is 2.8 effective orderings, and DFT moved 5.1% of the weight.
volume: 11.03 Å³/atom, spread 0.01 (11.03)
r²SCAN+rVV10 gap: 2.501 eV, spread 0.053 (2.495)
r²SCAN+rVV10 direct gap: 2.501 eV, spread 0.053 (2.495)
gap in the hybrid: 6.716 eV, spread 0.045 (6.711)
mean inverse hole mass: 0.84 per electron mass, spread 0.01 (0.84)
mean inverse electron mass: 1.60 per electron mass, spread 0.03 (1.60)

Polymorph F3 at 900 K: F3-11 46%, F3-148 29%, F3-1 20%, F3-34 4.9%. That is 2.9 effective orderings, and DFT moved 6.8% of the weight.
volume: 11.04 Å³/atom, spread 0.01 (11.04)
r²SCAN+rVV10 gap: 2.521 eV, spread 0.054 (2.514)
r²SCAN+rVV10 direct gap: 2.521 eV, spread 0.054 (2.514)
gap in the hybrid: 6.733 eV, spread 0.046 (6.727)
mean inverse hole mass: 0.83 per electron mass, spread 0.01 (0.83)
mean inverse electron mass: 1.59 per electron mass, spread 0.03 (1.59)

Polymorph F3 at 1050 K: F3-11 42%, F3-148 40%, F3-1 13%, F3-34 5.3%. That is 2.8 effective orderings, and DFT moved 7.2% of the weight.
volume: 11.04 Å³/atom, spread 0.01 (11.04)
r²SCAN+rVV10 gap: 2.535 eV, spread 0.052 (2.528)
r²SCAN+rVV10 direct gap: 2.535 eV, spread 0.052 (2.528)
gap in the hybrid: 6.746 eV, spread 0.045 (6.740)
mean inverse hole mass: 0.83 per electron mass, spread 0.01 (0.83)
mean inverse electron mass: 1.58 per electron mass, spread 0.03 (1.58)

Polymorph F3 at 1200 K: F3-148 49%, F3-11 37%, F3-1 8.4%, F3-34 5.2%. That is 2.6 effective orderings, and DFT moved 6.8% of the weight.
volume: 11.04 Å³/atom, spread 0.01 (11.04)
r²SCAN+rVV10 gap: 2.545 eV, spread 0.050 (2.539)
r²SCAN+rVV10 direct gap: 2.545 eV, spread 0.050 (2.539)
gap in the hybrid: 6.755 eV, spread 0.044 (6.749)
mean inverse hole mass: 0.83 per electron mass, spread 0.01 (0.83)
mean inverse electron mass: 1.57 per electron mass, spread 0.03 (1.58)

Polymorph F3 at 1500 K: F3-148 63%, F3-11 28%, F3-34 4.8%, F3-1 4.4%. That is 2.1 effective orderings, and DFT moved 5.2% of the weight.
volume: 11.04 Å³/atom, spread 0.01 (11.04)
r²SCAN+rVV10 gap: 2.559 eV, spread 0.045 (2.554)
r²SCAN+rVV10 direct gap: 2.559 eV, spread 0.045 (2.554)
gap in the hybrid: 6.767 eV, spread 0.040 (6.763)
mean inverse hole mass: 0.83 per electron mass, spread 0.01 (0.83)
mean inverse electron mass: 1.57 per electron mass, spread 0.02 (1.57)

Polymorph F3 at 1800 K: F3-148 71%, F3-11 22%, F3-34 4.2%, F3-1 2.7%. That is 1.8 effective orderings, and DFT moved 3.9% of the weight.
volume: 11.04 Å³/atom, spread 0.01 (11.04)
r²SCAN+rVV10 gap: 2.567 eV, spread 0.040 (2.564)
r²SCAN+rVV10 direct gap: 2.567 eV, spread 0.040 (2.564)
gap in the hybrid: 6.774 eV, spread 0.036 (6.771)
mean inverse hole mass: 0.83 per electron mass, spread 0.01 (0.83)
mean inverse electron mass: 1.56 per electron mass, spread 0.02 (1.56)

Polymorph S87, which is taken as one ordered structure:
volume: 11.16 Å³/atom
r²SCAN+rVV10 gap: 2.465 eV
r²SCAN+rVV10 direct gap: 2.465 eV
gap in the hybrid: 6.674 eV
mean inverse hole mass: 0.81 per electron mass
mean inverse electron mass: 1.66 per electron mass

Polymorph S100, which is taken as one ordered structure:
volume: 11.06 Å³/atom
r²SCAN+rVV10 gap: 2.574 eV
r²SCAN+rVV10 direct gap: 2.574 eV
gap in the hybrid: 6.806 eV
mean inverse hole mass: 0.84 per electron mass
mean inverse electron mass: 1.60 per electron mass

Polymorph S275, which is taken as one ordered structure:
volume: 11.21 Å³/atom
r²SCAN+rVV10 gap: 2.392 eV
r²SCAN+rVV10 direct gap: 2.392 eV
gap in the hybrid: 6.495 eV
mean inverse hole mass: 0.59 per electron mass
mean inverse electron mass: 1.65 per electron mass

Polymorph S674, which is taken as one ordered structure:
volume: 11.61 Å³/atom
r²SCAN+rVV10 gap: 2.532 eV
r²SCAN+rVV10 direct gap: 2.537 eV
gap in the hybrid: 6.767 eV
mean inverse hole mass: 0.86 per electron mass
mean inverse electron mass: 1.66 per electron mass

The average r²SCAN+rVV10 gap of polymorph F1 at 900 K, as each ordering's share times its value:
F1-21: 0.5115 × 2.622 = 1.3411
F1-133: 0.2521 × 2.709 = 0.6830
F1-1: 0.2137 × 2.542 = 0.5433
F1-235: 0.0227 × 2.751 = 0.0624
The sum is 2.6298 over shares of 1.0000, which gives 2.630 eV.

The average r²SCAN+rVV10 gap of polymorph F2 at 900 K, as each ordering's share times its value:
F2-21: 0.5709 × 2.614 = 1.4921
F2-140: 0.2310 × 2.664 = 0.6155
F2-1: 0.1488 × 2.532 = 0.3768
F2-217: 0.0493 × 2.760 = 0.1361
The sum is 2.6205 over shares of 1.0000, which gives 2.620 eV.

The average r²SCAN+rVV10 gap of polymorph F3 at 900 K, as each ordering's share times its value:
F3-11: 0.4643 × 2.513 = 1.1668
F3-148: 0.2867 × 2.591 = 0.7430
F3-1: 0.1997 × 2.436 = 0.4865
F3-34: 0.0493 × 2.518 = 0.1240
The sum is 2.5203 over shares of 1.0000, which gives 2.520 eV.

The mean density of states of polymorph F1 at 300 K, per eV and atom, every 0.2 eV from -8 eV, with each ordering's valence top or Fermi level at 0:
0.00 0.00 0.00 0.00 0.01 0.08 0.13 0.33 0.52 0.81 1.04 1.13 1.07 1.10 1.09 0.95 1.18 1.42 1.59 1.39 1.41 1.50 1.49 1.28 1.50 1.60 1.05 0.51 0.36 0.38 0.35 0.39 0.32 0.19 0.22 0.37 0.26 0.07 0.06 0.02 0.02 0.00 0.00 0.00 0.00 0.00 0.00 0.00 0.00 0.00 0.00 0.00 0.00 0.01 0.00 0.02 0.02 0.01 0.03 0.00 0.00 0.02 0.03 0.04 0.04 0.01 0.03 0.04 0.09 0.05 0.08 0.06 0.12 0.08 0.14 0.15 0.15 0.11 0.13 0.18 0.13 0.19 0.13 0.14 0.22 0.19 0.20 0.17 0.16 0.19 0.18 0.22 0.33 0.27 0.23 0.33 0.38 0.36 0.27 0.32 0.39 0.30 0.38 0.33 0.25 0.36 0.36 0.33 0.38 0.39

The mean density of states of polymorph F1 at 900 K, per eV and atom, every 0.2 eV from -8 eV, with each ordering's valence top or Fermi level at 0:
0.00 0.00 0.00 0.00 0.01 0.09 0.18 0.42 0.71 0.95 1.19 1.14 1.09 1.14 1.07 1.00 1.18 1.44 1.59 1.43 1.47 1.47 1.34 1.42 1.52 1.25 0.72 0.39 0.41 0.55 0.38 0.26 0.24 0.23 0.28 0.30 0.19 0.05 0.05 0.03 0.01 0.00 0.00 0.00 0.00 0.00 0.00 0.00 0.00 0.00 0.00 0.00 0.00 0.01 0.00 0.01 0.03 0.00 0.01 0.01 0.02 0.03 0.02 0.02 0.03 0.03 0.06 0.07 0.07 0.07 0.09 0.09 0.12 0.15 0.13 0.12 0.13 0.12 0.12 0.12 0.14 0.17 0.18 0.18 0.22 0.21 0.18 0.16 0.18 0.20 0.23 0.27 0.29 0.28 0.28 0.32 0.34 0.34 0.31 0.32 0.31 0.33 0.33 0.31 0.31 0.38 0.38 0.39 0.39

The mean density of states of polymorph F2 at 300 K, per eV and atom, every 0.2 eV from -8 eV, with each ordering's valence top or Fermi level at 0:
0.00 0.00 0.00 0.00 0.01 0.14 0.23 0.35 0.60 0.86 1.08 1.02 0.92 0.97 1.10 1.12 1.22 1.44 1.54 1.42 1.41 1.34 1.34 1.36 1.45 1.57 1.11 0.62 0.53 0.39 0.31 0.33 0.27 0.17 0.28 0.35 0.21 0.06 0.06 0.02 0.01 0.00 0.00 0.00 0.00 0.00 0.00 0.00 0.00 0.00 0.00 0.00 0.00 0.01 0.00 0.02 0.02 0.01 0.03 0.00 0.00 0.02 0.03 0.05 0.04 0.01 0.03 0.04 0.08 0.06 0.09 0.07 0.12 0.08 0.15 0.15 0.13 0.12 0.13 0.18 0.16 0.16 0.12 0.16 0.22 0.18 0.20 0.15 0.17 0.18 0.18 0.24 0.32 0.27 0.26 0.33 0.37 0.35 0.30 0.31 0.36 0.29 0.35 0.31 0.26 0.41 0.35 0.33 0.40 0.40

The mean density of states of polymorph F2 at 900 K, per eV and atom, every 0.2 eV from -8 eV, with each ordering's valence top or Fermi level at 0:
0.00 0.00 0.00 0.00 0.03 0.15 0.28 0.48 0.69 0.96 1.19 1.05 0.96 1.10 1.17 1.13 1.22 1.41 1.53 1.46 1.43 1.36 1.30 1.43 1.48 1.22 0.77 0.51 0.46 0.49 0.36 0.25 0.23 0.22 0.31 0.27 0.17 0.04 0.05 0.03 0.01 0.00 0.00 0.00 0.00 0.00 0.00 0.00 0.00 0.00 0.00 0.00 0.00 0.01 0.00 0.01 0.03 0.00 0.01 0.01 0.03 0.03 0.02 0.02 0.03 0.03 0.06 0.08 0.07 0.05 0.09 0.10 0.10 0.15 0.15 0.11 0.13 0.12 0.15 0.12 0.14 0.17 0.17 0.18 0.21 0.21 0.17 0.15 0.19 0.21 0.23 0.27 0.30 0.26 0.29 0.31 0.32 0.35 0.33 0.33 0.30 0.33 0.32 0.30 0.33 0.38 0.40 0.38 0.40

The mean density of states of polymorph F3 at 300 K, per eV and atom, every 0.2 eV from -8 eV, with each ordering's valence top or Fermi level at 0:
0.00 0.00 0.00 0.00 0.05 0.12 0.13 0.39 0.70 0.86 1.23 1.10 1.03 1.06 1.04 1.04 1.28 1.60 1.54 1.33 1.41 1.59 1.33 1.28 1.50 1.32 0.91 0.54 0.41 0.33 0.33 0.32 0.28 0.21 0.28 0.29 0.20 0.06 0.06 0.02 0.01 0.00 0.00 0.00 0.00 0.00 0.00 0.00 0.00 0.00 0.00 0.00 0.01 0.00 0.00 0.03 0.01 0.03 0.01 0.00 0.01 0.03 0.03 0.05 0.02 0.02 0.04 0.09 0.05 0.07 0.07 0.10 0.12 0.11 0.14 0.16 0.11 0.11 0.18 0.17 0.15 0.10 0.12 0.14 0.15 0.21 0.17 0.14 0.19 0.18 0.24 0.24 0.29 0.27 0.29 0.34 0.34 0.31 0.25 0.34 0.34 0.37 0.36 0.31 0.32 0.36 0.34 0.38 0.39 0.40

The mean density of states of polymorph F3 at 900 K, per eV and atom, every 0.2 eV from -8 eV, with each ordering's valence top or Fermi level at 0:
0.00 0.00 0.00 0.00 0.03 0.14 0.20 0.47 0.79 1.02 1.21 1.12 1.09 1.12 1.08 1.10 1.33 1.55 1.50 1.40 1.50 1.40 1.27 1.39 1.41 1.09 0.66 0.46 0.40 0.46 0.39 0.30 0.28 0.22 0.26 0.24 0.16 0.05 0.06 0.02 0.01 0.00 0.00 0.00 0.00 0.00 0.00 0.00 0.00 0.00 0.00 0.00 0.00 0.01 0.00 0.02 0.01 0.02 0.02 0.00 0.01 0.02 0.03 0.06 0.02 0.02 0.04 0.08 0.09 0.08 0.08 0.10 0.13 0.14 0.15 0.14 0.11 0.13 0.15 0.12 0.11 0.13 0.17 0.16 0.17 0.18 0.18 0.17 0.18 0.20 0.24 0.26 0.28 0.30 0.30 0.32 0.31 0.30 0.30 0.32 0.33 0.34 0.35 0.31 0.31 0.37 0.38 0.41 0.43 0.42

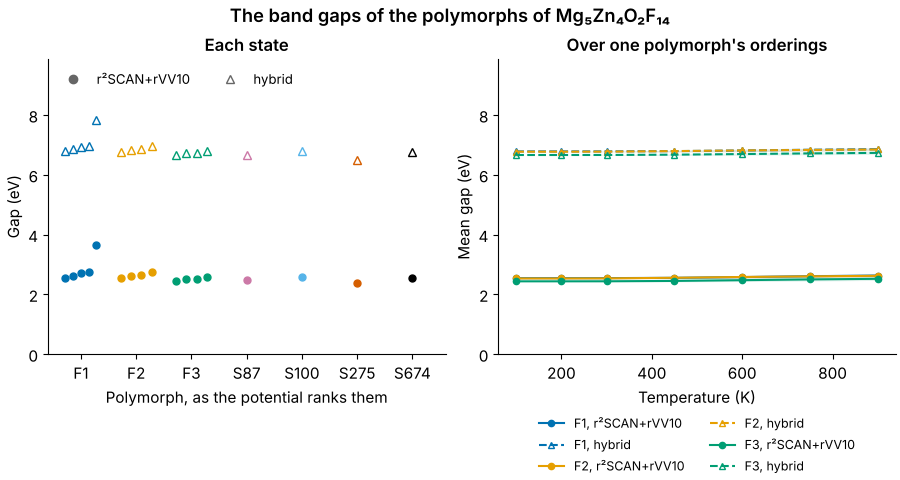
Left, the gaps of each polymorph's states that have DFT, with the hybrid's as triangles; in r²SCAN+rVV10 F1 has 2.54 to 3.64 eV, counting the cell that began quasirandom. Right, each polymorph with shared sites averaged over its own static orderings alone, with their spread shaded. In r²SCAN+rVV10 F1 has 2.54 eV at 300 K and 2.63 at 900 K; F2 has 2.54 eV at 300 K and 2.62 at 900 K; F3 has 2.44 eV at 300 K and 2.52 at 900 K.

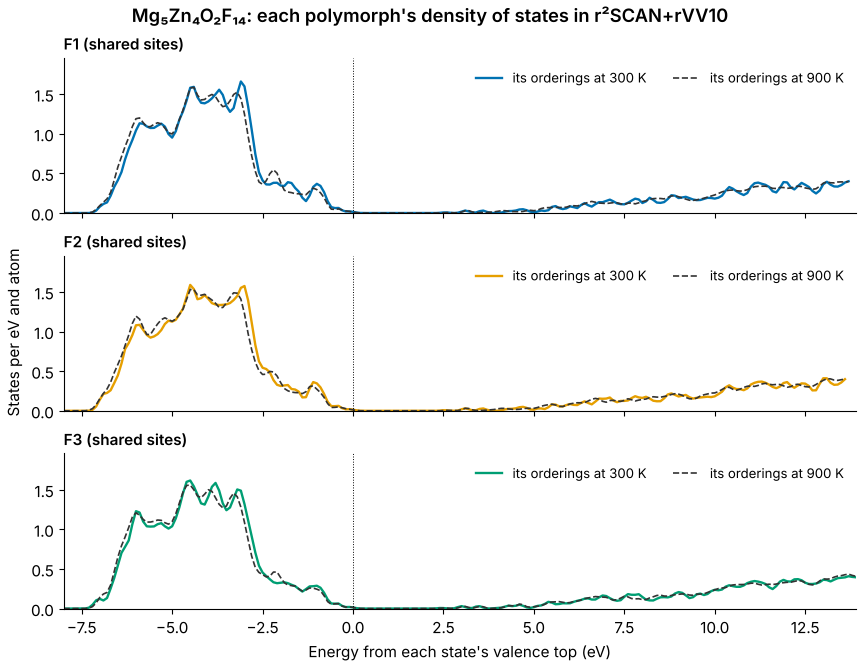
The density of states of F1, F2 and F3, the lowest 3 polymorphs in the potential at 300 K that have DFT. F1, F2 and F3 are each averaged over its own static orderings, as weighted at 300 and 900 K. Each state's valence top is put at 0, and each is smeared by 0.1 eV.
